# Inelastic neutron scattering: Na13Li5Cu4Ag2Cl24, polymorph F3

The nominal charges in Na13Li5Cu4Ag2Cl24 are Na +1, Li +1, Cu +1, Ag +1 and Cl -1.

The phonons here are calculated in the learned interatomic potential that was used for the structure search.

A neutron that creates a phonon loses that phonon's energy, so the scattering at each momentum transfer Q maps the spectrum. For one mode of angular frequency ω and eigenvector e, the strength is |Σ b·exp(−Q·U·Q/2)·(Q·e)/√m|²·(n + 1)·ħ/(2ω). Σ runs over the primitive cell's N atoms, b is the natural element's coherent scattering length in pymatgen's table, U the atom's mean square displacement, m its mass and n the mode's occupation. The dynamical matrix is taken at Q with the atoms' positions in its phases, so e already holds the phase factor through which the atoms interfere. S(Q, E) is the sum of the strengths in an energy bin, averaged over the directions of Q, and divided by N and by the bin's width. Modes under 0.1 THz are left out.

Polymorph F3 is an ensemble of orderings, and the values are those of ordering F3-3 (P1, 48 atoms) alone. It stands for 95% of the weight at 300 K, which is its own and that of any other orderings that weren't calculated and are assigned to it. It is periodic, so disorder among the sites isn't included.

## Polymorph F3

The phonons are the learned potential's, from a supercell of 2064 atoms. In each of 40 shells of Q, 0.25 1/Å thick, 100 vectors were drawn at random. The table gives S(Q, E) in thousandths of fm² per meV and atom, averaged over ranges of Q in 1/Å. Empty rows are skipped. Below the optical modes the scattering comes from few of the vectors, and is the least sure. Warming fills the low modes, but its thermal factor also weakens every one-phonon line, so the warm spectrum can lie under the cold one at high energies.

| Energy (meV) | 20 K, Q 0 to 2 | 20 K, Q 2 to 4 | 20 K, Q 4 to 6 | 20 K, Q 6 to 8 | 20 K, Q 8 to 10 | 300 K, Q 2 to 10 |
| --- | --- | --- | --- | --- | --- | --- |
| 0.0 to 1.1 | 0.2 | 1.7 | 9.3 | 63.6 | 7.4 | 107.4 |
| 1.1 to 2.3 | 5.3 | 31.9 | 69.9 | 125.3 | 180.1 | 292.1 |
| 2.3 to 3.4 | 10.6 | 80.6 | 185.0 | 320.3 | 409.2 | 518.0 |
| 3.4 to 4.5 | 12.7 | 90.8 | 241.7 | 400.1 | 507.4 | 539.5 |
| 4.5 to 5.7 | 10.7 | 123.5 | 274.7 | 493.8 | 665.3 | 653.7 |
| 5.7 to 6.8 | 10.6 | 138.2 | 307.2 | 507.4 | 783.9 | 662.4 |
| 6.8 to 7.9 | 7.3 | 106.7 | 245.8 | 423.9 | 635.7 | 537.7 |
| 7.9 to 9.0 | 7.5 | 94.8 | 205.0 | 367.1 | 542.7 | 427.8 |
| 9.0 to 10.2 | 7.7 | 100.8 | 215.1 | 388.4 | 586.1 | 430.3 |
| 10.2 to 11.3 | 9.1 | 110.3 | 253.1 | 465.0 | 661.2 | 471.3 |
| 11.3 to 12.4 | 9.5 | 105.8 | 235.8 | 430.5 | 602.1 | 411.3 |
| 12.4 to 13.6 | 11.2 | 100.4 | 255.4 | 438.5 | 642.4 | 399.1 |
| 13.6 to 14.7 | 11.7 | 103.9 | 257.1 | 429.1 | 627.7 | 375.3 |
| 14.7 to 15.8 | 11.7 | 93.6 | 250.0 | 420.9 | 613.3 | 346.4 |
| 15.8 to 17.0 | 10.5 | 82.2 | 216.3 | 374.3 | 549.4 | 291.0 |
| 17.0 to 18.1 | 10.7 | 73.2 | 194.0 | 344.1 | 488.7 | 250.2 |
| 18.1 to 19.2 | 10.6 | 71.0 | 187.9 | 320.1 | 442.5 | 224.6 |
| 19.2 to 20.4 | 11.4 | 64.6 | 176.0 | 302.3 | 419.5 | 203.2 |
| 20.4 to 21.5 | 10.3 | 55.3 | 151.4 | 264.1 | 372.0 | 171.1 |
| 21.5 to 22.6 | 10.8 | 53.0 | 138.5 | 253.0 | 359.5 | 157.6 |
| 22.6 to 23.8 | 11.0 | 51.5 | 131.0 | 234.8 | 342.1 | 145.5 |
| 23.8 to 24.9 | 8.5 | 38.3 | 97.7 | 182.1 | 263.1 | 107.4 |
| 24.9 to 26.0 | 7.6 | 36.5 | 94.5 | 159.6 | 233.8 | 93.9 |
| 26.0 to 27.1 | 6.6 | 32.1 | 80.5 | 141.9 | 206.5 | 80.9 |
| 27.1 to 28.3 | 6.8 | 33.2 | 85.2 | 147.6 | 221.5 | 84.0 |
| 28.3 to 29.4 | 4.4 | 23.1 | 59.3 | 100.6 | 145.7 | 54.6 |
| 29.4 to 30.5 | 2.4 | 13.2 | 37.0 | 65.9 | 88.1 | 33.2 |
| 30.5 to 31.7 | 1.2 | 6.7 | 17.7 | 32.1 | 44.3 | 15.5 |
| 31.7 to 32.8 | 0.9 | 4.2 | 10.7 | 19.5 | 24.6 | 8.5 |
| 32.8 to 33.9 | 1.6 | 6.2 | 18.0 | 30.6 | 38.6 | 13.1 |
| 33.9 to 35.1 | 2.2 | 7.8 | 24.9 | 43.8 | 57.3 | 18.0 |
| 35.1 to 36.2 | 1.1 | 5.4 | 13.8 | 23.2 | 32.0 | 10.1 |
| 36.2 to 37.3 | 0.8 | 3.8 | 10.2 | 17.0 | 21.4 | 7.2 |
| 37.3 to 38.5 | 1.1 | 5.4 | 15.7 | 26.0 | 32.8 | 10.6 |
| 38.5 to 39.6 | 0.8 | 3.7 | 10.2 | 17.1 | 21.0 | 6.9 |
| 39.6 to 40.7 | 0.2 | 1.1 | 2.7 | 4.4 | 6.1 | 1.9 |
| 40.7 to 41.9 | 0.0 | 0.1 | 0.1 | 0.2 | 0.3 | 0.1 |
| 41.9 to 43.0 | 0.2 | 1.6 | 3.6 | 5.8 | 7.6 | 2.4 |
| 43.0 to 44.1 | 0.0 | 0.2 | 0.5 | 0.8 | 1.0 | 0.3 |

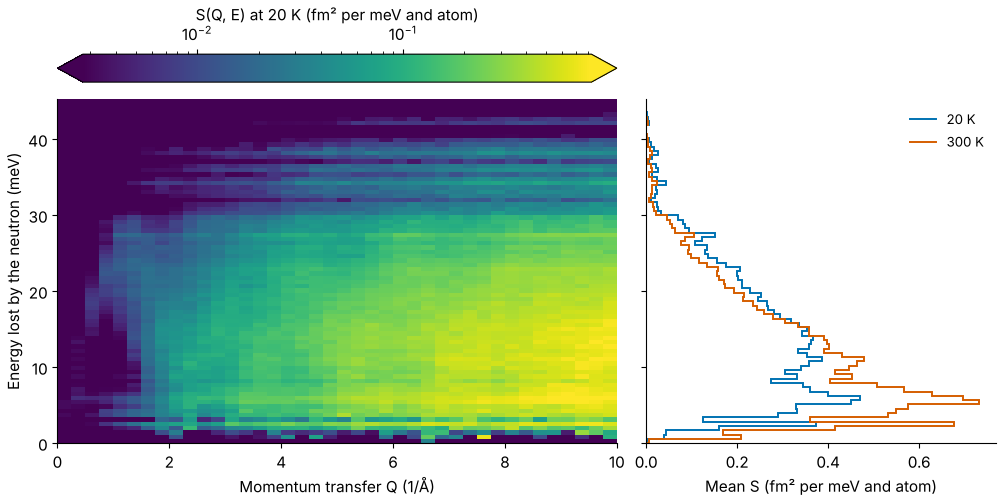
The coherent one-phonon scattering by a powder of F3 at 20 K (left, on a logarithmic scale), and its mean over Q from 2 to 10 1/Å at two temperatures (right). The speckle comes from sampling 100 vectors in each shell of Q.

These are the peaks of the mean spectrum at 20 K. A peak is a bin, 0.57 meV wide, that stands over three combined standard errors above the dip between it and any higher one. The search starts after the first bin that lies wholly above 0.1 THz, and at most the ten highest are listed.

| Energy (meV) | THz | S (fm² per meV and atom) | Standard error of S over ten batches of directions |
| --- | --- | --- | --- |
| 2.5 | 0.62 | 0.3727 | ±0.0165 |
| 5.9 | 1.44 | 0.4694 | ±0.0051 |
| 8.8 | 2.12 | 0.3313 | ±0.0058 |
| 11.0 | 2.67 | 0.3864 | ±0.0078 |
| 13.9 | 3.35 | 0.3665 | ±0.0057 |
| 27.4 | 6.63 | 0.1507 | ±0.0021 |
| 34.2 | 8.27 | 0.0425 | ±0.0007 |
| 35.9 | 8.68 | 0.0255 | ±0.0006 |
| 38.2 | 9.23 | 0.0261 | ±0.0007 |
| 42.1 | 10.19 | 0.0057 | ±0.0002 |

## Limits

As a test, six supercells were drawn from the harmonic phonons' own distribution of displacements, with zero-point motion. This is the rms force that the harmonic constants miss in them, as a share of the whole, at the first of 100, 300 and 600 K where it passes 40%. The test's supercell is smaller than the phonons', and has harmonic constants of its own. A large share need not shift an element's mean frequency much.

| T (K) | All atoms of F3 | Li | Na | Cl | Cu | Ag |
| --- | --- | --- | --- | --- | --- | --- |
| 100 | 34% | 46% | 25% | 34% | 40% | 33% |
| 300 | 77% | 65% | 39% | 76% | 93% | 54% |

The bars cover the sampling alone. Incoherent scattering, absorption, scattering by several phonons and the modes' widths are left out, as is which Q and E an instrument can reach. For these phonons DFT's structure of F3 was relaxed afresh in the learned potential, which changed it by 1.5% in volume and up to 0.55 Å in an atom's place. The phonons are those of the result, which can differ from the search's structure too. In F3 77% of the rms force at 300 K isn't harmonic, so its values at that temperature and above are rough. For Li in F3 46% of the rms force isn't harmonic at 100 K, so that element's motion is rough from there. No separate long-range electric term is added to the phonons, so the splitting of longitudinal from transverse optical modes is missing at Γ and rough near it.
